# Permittivity and Born charges: CaTi2V4O15, polymorph S12

The nominal charges in CaTi2V4O15 are Ca +2, Ti +4, V +5 and O -2.

## The electrons' response

A steady field polarises the electrons while the nuclei stay where they are. Density-functional perturbation theory gives that response, local fields included, here in r²SCAN in our DFT code, starting from a mesh of 4×3×3 k-points. The cell is the one that was relaxed for the vibrations, in r²SCAN+rVV10, and the axes are its Cartesian ones. The gap in this run is 2.88 eV.

It printed the following, with the sites numbered from 0 in the order O1, O2, O3, O4, O5, O6, O7, O8, O9, O10, O11, O12, O13, O14, O15, Ca1, Ti1, Ti2, V1, V2, V3, V4.

```
  ε∞ (high-frequency dielectric tensor):
        4.565853    -0.000000    -0.068447
       -0.000000     4.705960    -0.000000
       -0.068447    -0.000000     3.772332
  Born effective charges Z* (e; rows j = field, columns β = displacement):
    site 0:
        -1.18084    1.03740   -0.67771
         1.10328   -4.20607    2.61439
        -0.50322    1.58287   -1.93186
    site 1:
        -0.88513   -0.27429    0.27448
        -0.27086   -0.90396    0.38450
         0.74818    0.78382   -2.55822
    site 2:
        -0.88513    0.27429    0.27448
         0.27086   -0.90396   -0.38450
         0.74818   -0.78382   -2.55822
    site 3:
        -4.10233    0.26032    1.81398
         0.06289   -0.56499   -0.06785
         1.55528   -0.21441   -1.62322
    site 4:
        -1.18084   -1.03740   -0.67771
        -1.10328   -4.20607   -2.61439
        -0.50322   -1.58287   -1.93186
    site 5:
        -1.13333    0.94972   -0.69948
         1.11919   -4.32251    2.49811
        -0.55686    1.42050   -1.83597
    site 6:
        -5.73512   -0.00000    2.39517
        -0.00000   -1.28647    0.00000
         1.16161    0.00000   -1.53203
    site 7:
        -4.10233   -0.26032    1.81398
        -0.06289   -0.56499    0.06785
         1.55528    0.21441   -1.62322
    site 8:
        -5.31690   -0.28414   -0.49158
        -0.07146   -0.92125   -0.01755
        -0.52252   -0.29249   -1.64643
    site 9:
        -5.31690    0.28414   -0.49158
         0.07146   -0.92125    0.01755
        -0.52252    0.29249   -1.64643
    site 10:
        -1.47417   -1.02550   -0.55054
        -1.26071   -3.66759   -1.74901
        -0.53229   -1.53008   -1.88663
    site 11:
        -1.53547   -1.08470   -0.42422
        -1.39771   -3.94596   -1.50109
        -0.39219   -0.77983   -1.90765
    site 12:
        -1.13333   -0.94972   -0.69948
        -1.11919   -4.32251   -2.49811
        -0.55686   -1.42050   -1.83597
    site 13:
        -1.47417    1.02550   -0.55054
         1.26071   -3.66759    1.74901
        -0.53229    1.53008   -1.88663
    site 14:
        -1.53547    1.08470   -0.42422
         1.39771   -3.94596    1.50109
        -0.39219    0.77983   -1.90765
    site 15:
         2.80783    0.00000    0.31260
        -0.00000    2.61567    0.00000
        -0.81730   -0.00000    2.99441
    site 16:
         7.43941    0.08547   -0.67808
        -0.25611    7.93323   -1.29615
         0.48560    0.81820    5.25231
    site 17:
         7.43941   -0.08547   -0.67808
         0.25611    7.93323    1.29615
         0.48560   -0.81820    5.25231
    site 18:
         4.23700    0.08018   -0.00068
        -0.07526    4.75925   -0.25655
        -0.46176    0.27017    3.56651
    site 19:
         5.41540    0.13625    0.07995
        -0.05971    5.17524   -0.65047
         0.00762    0.34782    3.83998
    site 20:
         4.23700   -0.08018   -0.00068
         0.07526    4.75925    0.25655
        -0.46176   -0.27017    3.56651
    site 21:
         5.41540   -0.13625    0.07995
         0.05971    5.17524    0.65047
         0.00762   -0.34782    3.83998
  Z* charge neutrality: 2.274e-2 e pre-enforcement
  solved inside a basis spanned on kpoints, on 6×4×4 k-points, taken by the longest dipole's decay: ε∞ is read to err by 1.8e-2, Z* by 8.4e-2 e
```

From the change between its meshes, our DFT code puts the error of ε∞ at 0.018 and that of the charges at 0.084 e.

The principal values of the electronic permittivity ε∞ are 3.766, 4.572 and 4.706, with a mean of 4.348. Their square roots, 1.941, 2.138 and 2.169, are the refractive indices well below the gap and above the vibrations.

## Born charges

A Born charge Z*(αβ) is the dipole along α that appears for each Å that the atom moves along β, which is also the force along β in a field along α. The charges have to sum to zero over the cell. Our DFT code's raw ones missed that by 0.023 e, which it took off itself. The printed tensors come to the following in e, for one atom of each site:

| Site | Atoms | Mean | Principal values of the symmetric part |
| --- | --- | --- | --- |
| O1 | 2 | -2.440 | -5.78 -0.86 -0.67 |
| O2 | 2 | -1.449 | -2.90 -0.82 -0.62 |
| O4 | 2 | -2.097 | -4.96 -0.78 -0.54 |
| O6 | 2 | -2.431 | -5.72 -0.84 -0.73 |
| O7 | 1 | -2.851 | -6.39 -1.29 -0.88 |
| O9 | 2 | -2.628 | -5.39 -1.60 -0.89 |
| O11 | 2 | -2.343 | -5.08 -1.10 -0.84 |
| O12 | 2 | -2.463 | -4.95 -1.44 -1.00 |
| Ca1 | 1 | 2.806 | 2.62 2.63 3.17 |
| Ti1 | 2 | 6.875 | 5.23 7.43 7.97 |
| V1 | 2 | 4.188 | 3.49 4.31 4.76 |
| V2 | 2 | 4.810 | 3.82 5.19 5.42 |

The mean Born charges are -2.30 on O (nominally -2), +2.81 on Ca (nominally +2), +6.87 on Ti (nominally +4) and +4.50 on V (nominally +5). A Born charge differs from the ion's own charge because electrons shift along the bonds as their lengths change. The nominal charges are only those assumed for the formula, and needn't be the ions' own.

## The lattice's part

In a slow field the ions move too, along the modes that were calculated for the vibrations at Γ. A mode with the mass-weighted eigenvector e has the dipole p(α) = Σ Z*(αβ) e(β)/√m, summed over the atoms, and adds 4π(e²/4πε₀) p(α) p(β)/(V ω²) to the permittivity, where e²/4πε₀ = 14.400 eV Å.

For the mode that adds most, at 247 cm⁻¹ (A), |p|² is 2.94906 e²/amu, ω² is 0.22419 eV/Å²/amu and V is 312.45 Å³. So it adds 4π × 14.400 × 2.94906/(312.45 × 0.22419) = 7.618 to the trace, or 2.539 to the mean. All the real modes that carry a dipole follow.

| cm⁻¹ | Symmetry | Dipole p (e/√amu) | Δε xx | yy | zz | yz | xz | xy | Mean |
| --- | --- | --- | --- | --- | --- | --- | --- | --- | --- |
| 83.0 | B | -0.0437 0.0000 -0.0396 | 0.044 | 0.000 | 0.036 | 0.000 | 0.040 | 0.000 | 0.027 |
| 88.3 | A | 0.0000 -0.2678 0.0000 | 0.000 | 1.450 | 0.000 | 0.000 | 0.000 | 0.000 | 0.483 |
| 97.1 | B | -0.1130 0.0000 0.0032 | 0.213 | 0.000 | 0.000 | 0.000 | -0.006 | 0.000 | 0.071 |
| 103.0 | A | 0.0000 -0.0396 0.0000 | 0.000 | 0.023 | 0.000 | 0.000 | 0.000 | 0.000 | 0.008 |
| 113.4 | A | 0.0000 0.0822 0.0000 | 0.000 | 0.083 | 0.000 | 0.000 | 0.000 | 0.000 | 0.028 |
| 126.3 | A | 0.0000 0.0709 0.0000 | 0.000 | 0.050 | 0.000 | 0.000 | 0.000 | 0.000 | 0.017 |
| 129.4 | B | 0.3525 0.0000 -0.0089 | 1.169 | 0.000 | 0.001 | 0.000 | -0.030 | 0.000 | 0.390 |
| 131.4 | B | -0.1942 0.0000 0.0685 | 0.344 | 0.000 | 0.043 | 0.000 | -0.121 | 0.000 | 0.129 |
| 144.2 | B | 0.7144 0.0000 0.0647 | 3.867 | 0.000 | 0.032 | 0.000 | 0.350 | 0.000 | 1.300 |
| 150.7 | A | 0.0000 0.1689 0.0000 | 0.000 | 0.198 | 0.000 | 0.000 | 0.000 | 0.000 | 0.066 |
| 157.1 | A | 0.0000 -0.3262 0.0000 | 0.000 | 0.679 | 0.000 | 0.000 | 0.000 | 0.000 | 0.226 |
| 165.9 | B | 0.4037 0.0000 -0.2007 | 0.932 | 0.000 | 0.230 | 0.000 | -0.463 | 0.000 | 0.387 |
| 181.0 | A | 0.0000 -0.1253 0.0000 | 0.000 | 0.075 | 0.000 | 0.000 | 0.000 | 0.000 | 0.025 |
| 186.5 | B | 0.1126 0.0000 -0.2279 | 0.057 | 0.000 | 0.235 | 0.000 | -0.116 | 0.000 | 0.098 |
| 206.7 | B | -1.3251 0.0000 0.2807 | 6.471 | 0.000 | 0.290 | 0.000 | -1.371 | 0.000 | 2.254 |
| 214.2 | B | 0.0104 0.0000 -0.0885 | 0.000 | 0.000 | 0.027 | 0.000 | -0.003 | 0.000 | 0.009 |
| 214.8 | A | 0.0000 0.1977 0.0000 | 0.000 | 0.133 | 0.000 | 0.000 | 0.000 | 0.000 | 0.044 |
| 221.9 | A | 0.0000 -0.7040 0.0000 | 0.000 | 1.585 | 0.000 | 0.000 | 0.000 | 0.000 | 0.528 |
| 225.3 | B | 0.1906 0.0000 0.4966 | 0.113 | 0.000 | 0.765 | 0.000 | 0.294 | 0.000 | 0.293 |
| 241.5 | B | -0.3280 0.0000 -0.3963 | 0.290 | 0.000 | 0.424 | 0.000 | 0.351 | 0.000 | 0.238 |
| 246.9 | A | 0.0000 -1.7173 0.0000 | 0.000 | 7.618 | 0.000 | 0.000 | 0.000 | 0.000 | 2.539 |
| 251.1 | A | 0.0000 0.7981 0.0000 | 0.000 | 1.591 | 0.000 | 0.000 | 0.000 | 0.000 | 0.530 |
| 257.7 | B | 0.1529 0.0000 0.2067 | 0.055 | 0.000 | 0.101 | 0.000 | 0.075 | 0.000 | 0.052 |
| 264.2 | A | 0.0000 -0.2260 0.0000 | 0.000 | 0.115 | 0.000 | 0.000 | 0.000 | 0.000 | 0.038 |
| 276.6 | A | 0.0000 1.1514 0.0000 | 0.000 | 2.729 | 0.000 | 0.000 | 0.000 | 0.000 | 0.910 |
| 279.6 | B | -0.4845 0.0000 -0.2254 | 0.473 | 0.000 | 0.102 | 0.000 | 0.220 | 0.000 | 0.192 |
| 297.8 | B | 0.3352 0.0000 0.0698 | 0.200 | 0.000 | 0.009 | 0.000 | 0.042 | 0.000 | 0.069 |
| 307.8 | A | 0.0000 0.3033 0.0000 | 0.000 | 0.153 | 0.000 | 0.000 | 0.000 | 0.000 | 0.051 |
| 319.1 | A | 0.0000 -0.4958 0.0000 | 0.000 | 0.380 | 0.000 | 0.000 | 0.000 | 0.000 | 0.127 |
| 322.6 | B | -0.0500 0.0000 -0.0351 | 0.004 | 0.000 | 0.002 | 0.000 | 0.003 | 0.000 | 0.002 |
| 335.8 | B | -0.3404 0.0000 0.2233 | 0.162 | 0.000 | 0.070 | 0.000 | -0.106 | 0.000 | 0.077 |
| 340.8 | A | 0.0000 0.3234 0.0000 | 0.000 | 0.142 | 0.000 | 0.000 | 0.000 | 0.000 | 0.047 |
| 345.3 | B | 0.2288 0.0000 -0.2077 | 0.069 | 0.000 | 0.057 | 0.000 | -0.063 | 0.000 | 0.042 |
| 355.9 | A | 0.0000 0.0239 0.0000 | 0.000 | 0.001 | 0.000 | 0.000 | 0.000 | 0.000 | 0.000 |
| 357.1 | A | 0.0000 0.3671 0.0000 | 0.000 | 0.166 | 0.000 | 0.000 | 0.000 | 0.000 | 0.055 |
| 357.3 | B | -0.2354 0.0000 -0.1486 | 0.068 | 0.000 | 0.027 | 0.000 | 0.043 | 0.000 | 0.032 |
| 366.8 | B | -0.0457 0.0000 0.3469 | 0.002 | 0.000 | 0.141 | 0.000 | -0.019 | 0.000 | 0.048 |
| 376.4 | B | -1.2901 0.0000 0.1456 | 1.850 | 0.000 | 0.024 | 0.000 | -0.209 | 0.000 | 0.625 |
| 384.0 | A | 0.0000 -0.7021 0.0000 | 0.000 | 0.526 | 0.000 | 0.000 | 0.000 | 0.000 | 0.175 |
| 411.3 | B | 0.0821 0.0000 0.8682 | 0.006 | 0.000 | 0.702 | 0.000 | 0.066 | 0.000 | 0.236 |
| 416.7 | A | 0.0000 0.7070 0.0000 | 0.000 | 0.453 | 0.000 | 0.000 | 0.000 | 0.000 | 0.151 |
| 423.0 | B | 0.2746 0.0000 0.4803 | 0.066 | 0.000 | 0.203 | 0.000 | 0.116 | 0.000 | 0.090 |
| 423.1 | A | 0.0000 0.3540 0.0000 | 0.000 | 0.110 | 0.000 | 0.000 | 0.000 | 0.000 | 0.037 |
| 430.4 | A | 0.0000 -0.4571 0.0000 | 0.000 | 0.178 | 0.000 | 0.000 | 0.000 | 0.000 | 0.059 |
| 434.2 | B | 0.1748 0.0000 0.6141 | 0.026 | 0.000 | 0.315 | 0.000 | 0.090 | 0.000 | 0.114 |
| 457.7 | A | 0.0000 -0.1050 0.0000 | 0.000 | 0.008 | 0.000 | 0.000 | 0.000 | 0.000 | 0.003 |
| 559.3 | B | 0.1618 0.0000 0.1179 | 0.013 | 0.000 | 0.007 | 0.000 | 0.010 | 0.000 | 0.007 |
| 572.6 | A | 0.0000 -0.0826 0.0000 | 0.000 | 0.003 | 0.000 | 0.000 | 0.000 | 0.000 | 0.001 |
| 655.2 | B | -0.5824 0.0000 -0.4152 | 0.124 | 0.000 | 0.063 | 0.000 | 0.089 | 0.000 | 0.063 |
| 714.9 | A | 0.0000 -0.8859 0.0000 | 0.000 | 0.242 | 0.000 | 0.000 | 0.000 | 0.000 | 0.081 |
| 724.2 | B | 1.4866 0.0000 -0.0670 | 0.664 | 0.000 | 0.001 | 0.000 | -0.030 | 0.000 | 0.222 |
| 736.1 | A | 0.0000 1.6854 0.0000 | 0.000 | 0.826 | 0.000 | 0.000 | 0.000 | 0.000 | 0.275 |
| 753.8 | A | 0.0000 2.2010 0.0000 | 0.000 | 1.343 | 0.000 | 0.000 | 0.000 | 0.000 | 0.448 |
| 754.1 | B | -2.4483 0.0000 -0.3346 | 1.660 | 0.000 | 0.031 | 0.000 | 0.227 | 0.000 | 0.564 |
| 760.4 | B | -0.7675 0.0000 0.0749 | 0.160 | 0.000 | 0.002 | 0.000 | -0.016 | 0.000 | 0.054 |
| 835.7 | A | 0.0000 -0.3775 0.0000 | 0.000 | 0.032 | 0.000 | 0.000 | 0.000 | 0.000 | 0.011 |
| 862.4 | B | -0.4664 0.0000 2.0137 | 0.046 | 0.000 | 0.859 | 0.000 | -0.199 | 0.000 | 0.302 |
| 913.2 | A | 0.0000 -0.2498 0.0000 | 0.000 | 0.012 | 0.000 | 0.000 | 0.000 | 0.000 | 0.004 |
| 938.4 | B | -0.2565 0.0000 -0.3208 | 0.012 | 0.000 | 0.018 | 0.000 | 0.015 | 0.000 | 0.010 |
| 985.4 | B | -0.1838 0.0000 0.8227 | 0.005 | 0.000 | 0.110 | 0.000 | -0.025 | 0.000 | 0.038 |
| 987.1 | A | 0.0000 -0.0451 0.0000 | 0.000 | 0.000 | 0.000 | 0.000 | 0.000 | 0.000 | 0.000 |
| 990.2 | A | 0.0000 0.3280 0.0000 | 0.000 | 0.017 | 0.000 | 0.000 | 0.000 | 0.000 | 0.006 |
| 1030.5 | B | -0.0973 0.0000 -0.3677 | 0.001 | 0.000 | 0.020 | 0.000 | 0.005 | 0.000 | 0.007 |

With ε∞, the static permittivity is:

```
23.735   0.000  -0.810
 0.000  25.629   0.000
-0.810   0.000   8.719
```

Its principal values are 8.68, 23.78 and 25.63, with a mean of 19.36, of which the lattice gives 78%. It is the value at fixed cell shape, harmonic and at 0 K.

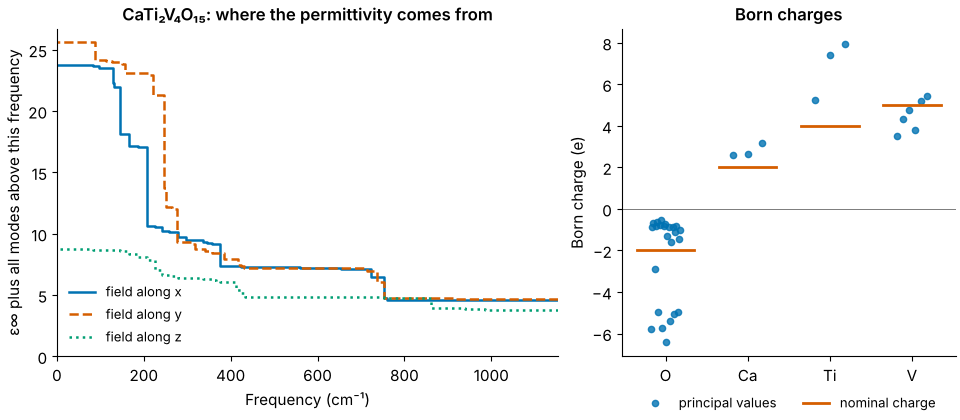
Left: the diagonal entries of the permittivity of polymorph S12 of CaTi2V4O15, as ε∞ plus what each real polar mode adds, summed from the highest mode down, so that they reach the static values at zero frequency. Right: the three principal values of the Born charge of each site, by element.

## Longitudinal modes

A long longitudinal wave of polarisation carries its own field, which stiffens it. For a wave along the unit vector q, the dynamical matrix gains 4π(e²/4πε₀) (q·p)(q·p)′/(V q·ε∞·q) between any two polar modes. The table has the polar modes' frequencies in cm⁻¹, in order, without that field and for waves along each axis. A row needn't be one mode throughout, since the field mixes them.

| No field | q along x | q along y | q along z |
| --- | --- | --- | --- |
| 83.0 | 83.0 | 83.0 | 83.1 |
| 88.3 | 88.3 | 90.6 | 88.3 |
| 97.1 | 97.5 | 97.1 | 97.1 |
| 103.0 | 103.0 | 103.0 | 103.0 |
| 113.4 | 113.4 | 113.5 | 113.4 |
| 126.3 | 126.3 | 126.4 | 126.3 |
| 129.4 | 130.5 | 129.4 | 129.4 |
| 131.4 | 132.3 | 131.4 | 131.6 |
| 144.2 | 150.7 | 144.2 | 144.4 |
| 150.7 | 153.5 | 151.1 | 150.7 |
| 157.1 | 157.1 | 158.8 | 157.1 |
| 165.9 | 169.7 | 165.9 | 167.6 |
| 181.0 | 181.0 | 181.2 | 181.0 |
| 186.5 | 186.6 | 186.5 | 188.3 |
| 206.7 | 214.2 | 206.7 | 208.9 |
| 214.2 | 214.8 | 214.2 | 214.5 |
| 214.8 | 221.9 | 215.0 | 214.8 |
| 221.9 | 224.8 | 224.4 | 221.9 |
| 225.3 | 238.2 | 225.3 | 232.4 |
| 241.5 | 246.9 | 241.5 | 246.9 |
| 246.9 | 251.1 | 250.3 | 250.6 |
| 251.1 | 255.2 | 257.7 | 251.1 |
| 257.7 | 262.3 | 263.7 | 261.9 |
| 264.2 | 264.2 | 268.6 | 264.2 |
| 276.6 | 276.6 | 279.6 | 276.6 |
| 279.6 | 289.0 | 297.8 | 282.7 |
| 297.8 | 304.8 | 306.3 | 298.0 |
| 307.8 | 307.8 | 315.4 | 307.8 |
| 319.1 | 319.1 | 322.6 | 319.1 |
| 322.6 | 322.7 | 335.8 | 322.6 |
| 335.8 | 338.0 | 337.8 | 337.1 |
| 340.8 | 340.8 | 345.3 | 340.8 |
| 345.3 | 346.3 | 351.9 | 346.5 |
| 355.9 | 355.9 | 355.9 | 355.9 |
| 357.1 | 357.1 | 357.3 | 357.1 |
| 357.3 | 358.0 | 366.8 | 357.8 |
| 366.8 | 366.8 | 368.0 | 369.7 |
| 376.4 | 384.0 | 376.4 | 377.0 |
| 384.0 | 411.0 | 401.2 | 384.0 |
| 411.3 | 416.7 | 411.3 | 416.7 |
| 416.7 | 418.9 | 421.7 | 419.0 |
| 423.0 | 423.1 | 423.0 | 423.1 |
| 423.1 | 430.4 | 427.9 | 428.5 |
| 430.4 | 432.1 | 434.2 | 430.4 |
| 434.2 | 449.3 | 457.2 | 457.7 |
| 457.7 | 457.7 | 487.1 | 476.1 |
| 559.3 | 559.8 | 559.3 | 559.8 |
| 572.6 | 572.6 | 572.8 | 572.6 |
| 655.2 | 658.2 | 655.2 | 659.3 |
| 714.9 | 714.9 | 717.5 | 714.9 |
| 724.2 | 731.5 | 724.2 | 724.2 |
| 736.1 | 736.1 | 742.8 | 736.1 |
| 753.8 | 753.8 | 754.1 | 753.8 |
| 754.1 | 759.9 | 760.4 | 755.8 |
| 760.4 | 835.7 | 833.7 | 760.5 |
| 835.7 | 858.1 | 862.4 | 835.7 |
| 862.4 | 913.2 | 910.3 | 913.2 |
| 913.2 | 933.8 | 938.4 | 929.9 |
| 938.4 | 976.0 | 967.8 | 949.3 |
| 985.4 | 987.1 | 985.4 | 987.1 |
| 987.1 | 990.2 | 987.1 | 990.2 |
| 990.2 | 998.2 | 1010.2 | 1016.6 |
| 1030.5 | 1031.6 | 1030.5 | 1047.8 |

The Lyddane–Sachs–Teller relation checks the bookkeeping: the product of the squared frequencies with the field, over that without it, has to equal ε(0)/ε∞ along q. Along x the product is 5.198, and 23.735/4.566 = 5.198. Along y the product is 5.446, and 25.629/4.706 = 5.446. Along z the product is 2.311, and 8.719/3.772 = 2.311.

Over all directions the highest polar vibration reaches 1048 cm⁻¹, against 1031 without the field.

## Error bars

The response was calculated again on the same structure in HSE06, from a mesh of 3×2×2, to see how much rests on the functional. That run printed:

```
  ε∞ (high-frequency dielectric tensor):
        4.190398    -0.000000    -0.063564
       -0.000000     4.289178    -0.000000
       -0.063564    -0.000000     3.561383
  Born effective charges Z* (e; rows j = field, columns β = displacement):
    site 0:
        -1.19612    1.03167   -0.68349
         1.08658   -4.16886    2.60211
        -0.52573    1.64019   -2.02087
    site 1:
        -0.88808   -0.26783    0.28499
        -0.27066   -0.90674    0.39513
         0.74955    0.78767   -2.59306
    site 2:
        -0.88808    0.26783    0.28499
         0.27066   -0.90674   -0.39513
         0.74955   -0.78767   -2.59306
    site 3:
        -4.19415    0.26882    1.84779
         0.06539   -0.58864   -0.07086
         1.63437   -0.21810   -1.68543
    site 4:
        -1.19612   -1.03167   -0.68349
        -1.08658   -4.16886   -2.60211
        -0.52573   -1.64019   -2.02087
    site 5:
        -1.14321    0.94031   -0.69224
         1.09576   -4.33356    2.48399
        -0.55915    1.46550   -1.88399
    site 6:
        -5.71784   -0.00000    2.36826
        -0.00000   -1.30306    0.00000
         1.19970    0.00000   -1.57674
    site 7:
        -4.19415   -0.26882    1.84779
        -0.06539   -0.58864    0.07086
         1.63437    0.21810   -1.68543
    site 8:
        -5.30368   -0.29132   -0.52146
        -0.08475   -0.93266   -0.02652
        -0.55100   -0.29196   -1.65583
    site 9:
        -5.30368    0.29132   -0.52146
         0.08475   -0.93266    0.02652
        -0.55100    0.29196   -1.65583
    site 10:
        -1.48902   -1.03270   -0.56536
        -1.25977   -3.65005   -1.73324
        -0.56934   -1.57651   -1.94093
    site 11:
        -1.54297   -1.08382   -0.42133
        -1.39917   -3.95220   -1.46694
        -0.41573   -0.83137   -1.92741
    site 12:
        -1.14321   -0.94031   -0.69224
        -1.09576   -4.33356   -2.48399
        -0.55915   -1.46550   -1.88399
    site 13:
        -1.48902    1.03270   -0.56536
         1.25977   -3.65005    1.73324
        -0.56934    1.57651   -1.94093
    site 14:
        -1.54297    1.08382   -0.42133
         1.39917   -3.95220    1.46694
        -0.41573    0.83137   -1.92741
    site 15:
         2.79845    0.00000    0.31202
        -0.00000    2.62789    0.00000
        -0.76285   -0.00000    2.90766
    site 16:
         7.35660    0.08978   -0.64600
        -0.25218    7.80584   -1.25076
         0.48970    0.82030    5.32378
    site 17:
         7.35660   -0.08978   -0.64600
         0.25218    7.80584    1.25076
         0.48970   -0.82030    5.32378
    site 18:
         4.34585    0.08017    0.00559
        -0.07228    4.81527   -0.25513
        -0.48295    0.27692    3.70976
    site 19:
         5.51447    0.12321    0.05137
        -0.06032    5.24918   -0.63776
         0.01185    0.34687    4.00853
    site 20:
         4.34585   -0.08017    0.00559
         0.07228    4.81527    0.25513
        -0.48295   -0.27692    3.70976
    site 21:
         5.51447   -0.12321    0.05137
         0.06032    5.24918    0.63776
         0.01185   -0.34687    4.00853
  Z* charge neutrality: 8.012e-2 e pre-enforcement
  solved inside a basis spanned on kpoints, on 6×4×4 k-points, taken by the longest dipole's decay: ε∞ is read to err by 3.2e-2, Z* by 1.4e-1 e
```

Its mean ε∞ is 4.0137, and its Born charges differ from the first run's by at most 0.169 e. Our DFT code puts this run's own error in ε∞ at 0.032.

The mean of ε∞ is 4.35 ± 0.02. Worked out again, it changes by 0.018 with ε∞ raised by the program's estimate of its error. With the field's response in HSE06 instead it is 4.01, which the error bar leaves out.

The mean static permittivity is 19.36 ± 0.33. Worked out again, it changes by 0.062 with every frequency raised by 0.12%, as the tests moved the first frozen mode, with its noise added in quadrature; by 0.320 with the Born charges raised by the program's estimate of their error; by 0.018 with ε∞ raised by the program's estimate of its error. In quadrature those give 0.326. With the field's response in HSE06 instead it is 18.84, which the error bar leaves out.

The error bars are numerical, and rounded up. They leave out the functional's own error, which is usually the larger, and all effects of temperature.

```
Our DFT code, r²SCAN, ε∞ and the Born charges: 22 atoms (C2 at rest), 4×3×3 k-points, 500 eV, 70 s on one NVIDIA H100 GPU
Our DFT code, HSE06, ε∞ and the Born charges: 22 atoms (C2 at rest), 3×2×2 k-points, 500 eV, 12.8 min on one NVIDIA H100 GPU
```

## Limits

The static value is harmonic, at 0 K and fixed cell shape, and leaves out any conduction by ions or electrons.
